# The statistical mechanics of Cr2SnCl10

The nominal charges in Cr2SnCl10 are Cr +3, Sn +4 and Cl -1. This works out the orderings within each of its polymorphs, which polymorph is lowest at each temperature, and whether it would split into other compounds. These energies come from a learned interatomic potential, not from DFT, and are for static structures at zero pressure. Heights are in meV per atom above the lowest state that the search found. A structure is given by its space group, its conventional cell in Å and degrees, and one atom of each site, with its Wyckoff position and fractional coordinates. Wave vectors and meshes refer to the primitive cell that was calculated, which isn't always the one printed. An atom's neighbours are those within 1.2 times the distance of its nearest, with each distance scaled by the two atoms' covalent radii, and any within the sum of those radii.

## Exchanges

The energy in eV to exchange two atoms and relax, from the cheapest to the dearest exchange tried:
In S1, in a cell of 52 atoms: Cr with Sn, 2.20 to 2.22.
In S2, in a cell of 52 atoms: Cr with Sn, 2.21 to 2.24.
In S3, in a cell of 52 atoms: Cr with Sn, 2.21 to 2.25.
In S4, in a cell of 52 atoms: Cr with Sn, 2.20 to 2.22.
In S5, in a cell of 52 atoms: Cr with Sn, 2.21 to 2.25.
In S6, in a cell of 52 atoms: Cr with Sn, 2.45 to 2.47.
In S7, in a cell of 52 atoms: Cr with Sn, 2.19 to 2.24.
In S8, in a cell of 52 atoms: Cr with Sn, 2.44 to 2.46.
In S9, in a cell of 52 atoms: Cr with Sn, 2.19 to 2.22.
In S10, in a cell of 52 atoms: Cr with Sn, 2.34 to 2.39.
In S11, in a cell of 52 atoms: Cr with Sn, 2.35 to 2.38.
In S12, in a cell of 52 atoms: Cr with Sn, 2.21 to 2.24.

## Competing phases

26 phases of these elements were relaxed in the same potential. They are known or predicted structures, some with an element swapped. The lowest mixture of them with the composition Cr2SnCl10, by shares of the atoms, with formation energies in eV per atom:
0.6154 of CrCl3 (R-3), -1.2967
0.3846 of SnCl4 (C2/c), -1.0131
The mixture's formation energy is -1.1876 and that of the lowest state of Cr2SnCl10 is -1.1743 eV per atom, so the crystal lies 13.3 meV/atom above the mixture at 0 K, without zero-point energy. At 0 K in this potential, Cr2SnCl10 is unstable against decomposition into CrCl3 and SnCl4. A competing phase that the list lacks would raise that height.

Other phases, with the space group that each started in, its formation energy in eV per atom and its height in meV per atom above that mixture's plane, which isn't unique, as the mixture has fewer phases than elements:
SnCl2 (Pnma) -1.060, 0
CrCl3 (P3212) -1.296, 0
CrCl3 (C2/m) -1.296, 0
SnCl4 (P21/c) -1.012, +1
SnCl4 (Pa-3) -1.009, +4
SnCl2 (P63/m) -1.053, +6
CrCl2 (C2/m) -1.268, +146
CrCl2 (Cmc21) -1.268, +146
CrCl2 (Pnnm) -1.266, +148
CrCl4 (P-31m) -0.853, +373
CrCl4 (P21/c) -0.849, +376
CrCl4 (P2/c) -0.803, +423
Cl2 (Cmce) 0.000, +943
Cl2 (P42/ncm) 0.080, +1023
Sn (Fd-3m) 0.000, +1294
Sn (I41/amd) 0.037, +1330
Sn (Pm-3n) 0.063, +1356
Sn (I4/mmm) 0.085, +1379
CrSn2 (Fddd) 0.077, +1725
Cr3Sn (P63/mmc) 0.227, +2318
Cr (Im-3m) 0.000, +2358
Cr (Pm-3n) 0.131, +2489
Cr (Cmcm) 0.366, +2724

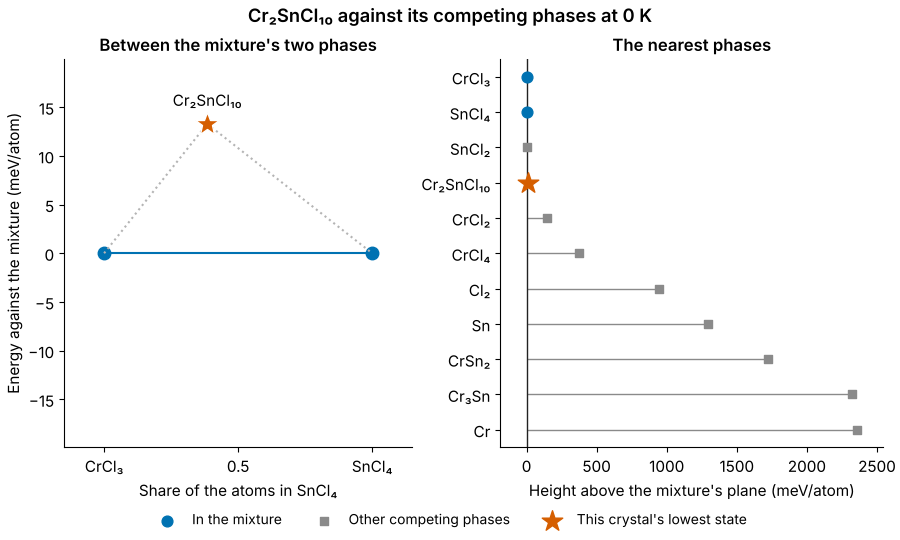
At 0 K the lowest state of Cr2SnCl10 lies 13.3 meV/atom above the lowest mixture of the competing phases that were tried, which by shares of the atoms is 62% CrCl3 and 38% SnCl4. On the right, the lowest form of each nearby phase is set against a plane through the mixture's energies. With fewer phases than elements that plane isn't unique, so the other phases' heights depend on its choice.

## The polymorphs against temperature

A polymorph is one ordered structure, or one framework with all its orderings, and states of nearly the same structure count as one. Its free energy is its static energy, with the free energy of its own orderings if it has any, plus harmonic vibrations, which for a framework are interpolated between those of up to three orderings. The symmetry copies of a framework's lowest ordering don't count as entropy in it. Polymorphs don't mix: at each temperature the crystal takes the one of lowest free energy. The harmonic estimate flatters floppy frameworks, above all when hot, and knows nothing of melting. Orderings are worked out for only a few frameworks at most, so any other polymorph has no entropy of mixing, and its free energy is an upper bound.

The polymorphs in order of free energy at 300 K, with the space group (at a tolerance of its own, so it can differ from the other tables') and the volume in Å³/atom of the lowest state, and the energy in meV per atom above the products: static, and then the free energy at 100, 300, 600 and 900 K:
S2, C2, 27.47: +13.5; +11.6, +7.7, +37.2, +66.1
S5, P21, 27.49: +13.7; +11.7, +7.9, +37.5, +66.4
S3, P-1, 27.46: +13.6; +11.9, +8.8, +39.3, +69.2
S1, P1, 26.89: +13.3; +11.9, +9.3, +40.6, +71.3
S13, P-1, 27.28: +14.5; +12.8, +9.3, +39.4, +68.9
S12, P-1, 27.45: +14.5; +12.8, +9.4, +39.6, +69.2
S44, P21/c, 27.60: +15.2; +13.3, +9.6, +39.3, +68.4
S7, P1, 27.25: +14.1; +12.6, +9.7, +40.6, +70.9
S28, P1, 27.36: +14.9; +13.2, +9.8, +40.0, +69.5
S20, P1, 27.32: +14.7; +13.1, +9.8, +40.2, +70.0
S19, P1, 27.32: +14.7; +13.0, +9.8, +40.2, +70.1
S21, P1, 27.31: +14.7; +13.1, +9.9, +40.4, +70.2
S11, P1, 26.98: +14.4; +12.9, +9.9, +40.8, +71.0
S30, P1, 27.37: +14.9; +13.3, +9.9, +40.3, +70.0
S9, P1, 27.27: +14.3; +12.8, +10.0, +41.0, +71.4
S43, Pc, 27.63: +15.2; +13.4, +10.0, +40.2, +69.8
S10, P1, 26.97: +14.4; +13.0, +10.1, +41.1, +71.6
S4, P1, 26.91: +13.6; +12.5, +10.2, +42.2, +73.5
S6, P1, 26.95: +14.1; +12.8, +10.3, +41.7, +72.6
S8, P1, 26.96: +14.3; +13.0, +10.4, +41.9, +72.8
S95, P1, 27.67: +16.1; +14.3, +10.7, +40.6, +69.8
S353, P1, 28.80: +27.8; +25.5, +21.4, +50.4, +78.9 (vibrations borrowed from the most alike state)
S376, P1, 27.37: +39.2; +35.5, +28.6, +53.4, +77.6 (vibrations borrowed from the most alike state; soft modes, so its free energy is rough)
S326, P-1, 23.34: +26.0; +28.6, +34.2, +77.8, +120.9 (vibrations borrowed from the most alike state)
S327, C2/m, 23.34: +26.1; +28.7, +34.2, +77.9, +120.9

Would Cr2SnCl10 split into other compounds? At each temperature in K, its lowest polymorph, that polymorph's free energy in meV per atom above the products', so that it splits where this is positive, and the reaction:
0 (static): S1, +13.3; Cr2SnCl10 → 2 CrCl3 + SnCl4
100: S2, +11.6; Cr2SnCl10 → 2 CrCl3 + SnCl4
200: S2, +9.6; Cr2SnCl10 → 2 CrCl3 + SnCl4
300: S2, +7.7; Cr2SnCl10 → 2 CrCl3 + SnCl4
450: S2, +22.0; Cr2SnCl10 → 2 CrCl3 + SnCl4 (gas)
600: S2, +37.2; Cr2SnCl10 → 2 CrCl3 + SnCl4 (gas)
750: S2, +51.8; Cr2SnCl10 → 2 CrCl3 + SnCl4 (gas)
900: S2, +66.1; Cr2SnCl10 → 2 CrCl3 + SnCl4 (gas)

In this potential, at 100, 200 and 300 K Cr2SnCl10 is unstable, and would split into CrCl3 and SnCl4; at 450, 600, 750 and 900 K it is unstable, and would split into CrCl3 and SnCl4 gas. The products are the lowest mixture of the competing phases at each temperature, as ordered harmonic solids or ideal gases at 1 bar. There are no liquids, so a temperature at which a gas appears is rough. They form no solid solutions, which flatters a hot crystal. Nothing here says how fast it would split. Among the products at 0 K, SnCl4 came from a known structure with an element swapped. SnCl4 had over 1% of imaginary modes in a small supercell, which were counted as real, so the products' free energy is rough.

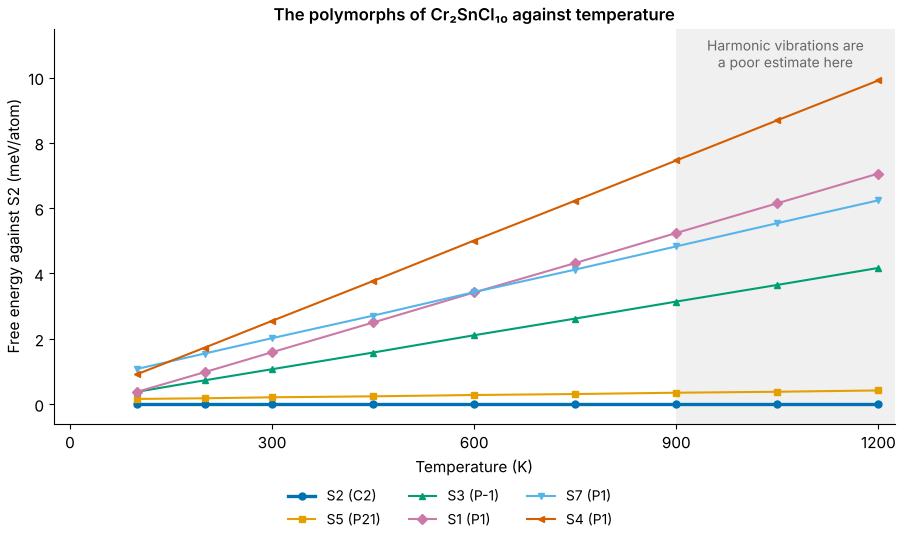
The free energies of the 6 polymorphs that come nearest to the lowest at some temperature up to 900 K, each with harmonic vibrations and any orderings of its own. The lowest is S2 from 100 to 900 K. The next is S5 at 300 K, 0.2 meV/atom higher, and S5 at 900 K, 0.3 meV/atom higher.

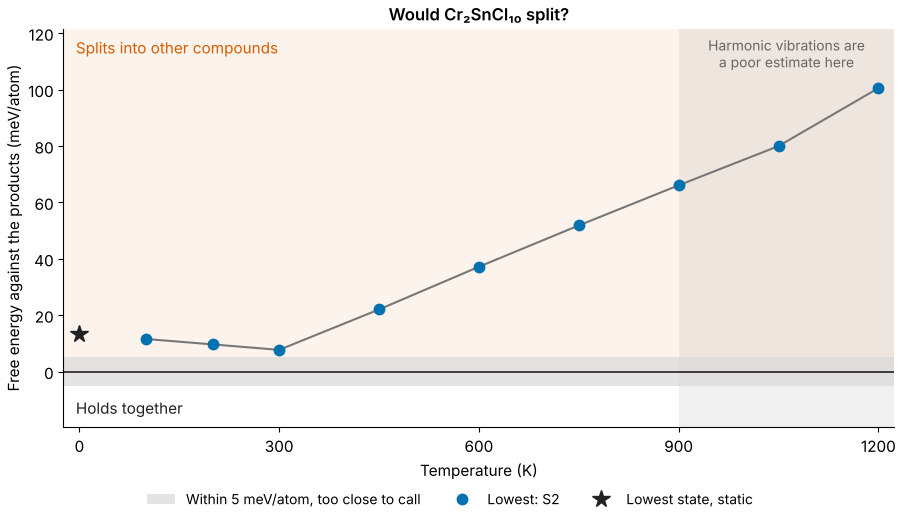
The free energy of the lowest polymorph against the lowest products at each temperature, in the learned potential with harmonic vibrations on both sides. It lies at +7.7 meV/atom at 300 K and +66.1 at 900 K. The products are CrCl3 and SnCl4 at 300 K, and CrCl3 and SnCl4 gas at 900 K. By 1200 K they are CrCl3 gas and SnCl4 gas. They form no solid solutions, and nothing is allowed to melt.
